# Polymorphs under pressure: Ti2Sn3S7O28, polymorph F1

DFT here is VASP in r²SCAN+rVV10.

The nominal charges in Ti2Sn3S7O28 are Ti +4, Sn +2, S +6 and O -2.

## The polymorphs of Ti2Sn3S7O28 under pressure

Pressure favours the denser polymorph, since its free energy rises at a rate equal to its volume. All are counted from F1, which has the lowest free energy at 300 K among those calculated in DFT, though it need not have the lowest static energy. To first order, one that lies ΔF above it and differs in volume by ΔV overtakes it at P = −ΔF/ΔV, where one GPa times one Å³ is 6.2415 meV. The static energy ΔE gives a second estimate, without vibrations or the orderings' entropy.

No new runs are needed for this. A static energy is that of the polymorph's lowest state, as it was relaxed for the ranking in r²SCAN+rVV10, with no spin–orbit coupling, and a volume is the mean over its states by their shares at 300 K. The free energies are those of the polymorphs' ranking, which adds the learned potential's harmonic vibrations and the orderings' entropy to DFT's energies. A relaxation settles a volume only roughly, so a ΔV within a chosen 0.5%, here 0.069 Å³/atom, is taken to leave the crossing unresolved.

| polymorph | volume (Å³/atom) | ΔV (Å³/atom) | ΔF at 300 K (meV/atom) | static ΔE (meV/atom) | crossing at 300 K (GPa) | static crossing (GPa) |
| --- | --- | --- | --- | --- | --- | --- |
| F1 | 13.697 | 0.000 | 0.00 | 0.00 | — | — |
| F2 | 13.641 | -0.056 | +1.10 | +0.70 | unresolved | unresolved |
| F3 | 14.236 | +0.539 | +2.98 | +3.14 | none | none |
| S9 | 13.730 | +0.033 | +3.61 | +1.90 | unresolved | unresolved |
| S17 | 14.066 | +0.369 | +3.87 | +4.67 | none | none |
| S15 | 13.623 | -0.074 | +4.36 | +4.03 | above 6.1 | above 6.1 |
| S21 | 14.283 | +0.586 | +8.17 | +9.41 | none | none |
| S22 | 14.131 | +0.434 | +10.76 | +11.63 | none | none |

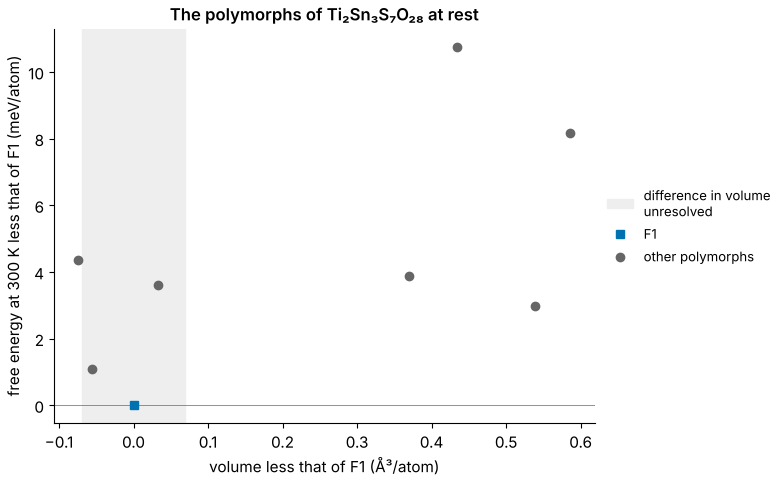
Each polymorph's free energy at 300 K against its static volume, both counted from those of F1. Pressure favours the points to the left.

First order neglects that two polymorphs may compress differently, so it holds only at a pressure that is small beside the bulk modulus. That of F1's main ordering is 30.5 GPa, and the order is followed to a fifth of it, 6.1 GPa. No polymorph that is more than 0.5% denser overtakes F1 at 300 K up to 6.1 GPa. Allowing for a volume that is up to 0.069 Å³/atom smaller than calculated, F2 and S15 might overtake F1 below 6.1 GPa.

### How far to trust it

The thermal terms are the learned potential's and harmonic, which is poor for a polymorph with soft modes, and nothing here measures their error. The volumes are static ones at rest, so thermal expansion is left out. Only polymorphs that were calculated in DFT are compared, so a denser one that is high at rest would be missed, and so would decomposition into other compounds.
